# The search for the structures of SrEuCdSe3O9

The nominal charges in SrEuCdSe3O9 are Sr +2, Eu +2, Cd +2, Se +4 and O -2. A search relaxed 32525 starts, in cells of up to 60 atoms, and found 3535 distinct states, numbered from the lowest. These energies come from a learned interatomic potential, not from DFT, and are for static structures at zero pressure. They are in meV per atom above the lowest state. A structure is given by its space group, its conventional cell in Å and degrees, and one atom of each site, with its Wyckoff position and fractional coordinates. Wave vectors and meshes refer to the primitive cell that was calculated, which isn't always the one printed. An atom's neighbours are those within 1.2 times the distance of its nearest, with each distance scaled by the two atoms' covalent radii, and any within the sum of those radii.

## The course of the search

Of the states, 738 lie within 5 meV/atom of the lowest, 1201 within 10, 1678 within 25, 2167 within 50 and 3245 within 100. After the first search, 3 more lineages each began from starts of their own, and then all were merged. Before the merger the first search ended at +4.2 meV/atom, and the others at +3.3, 0.0 and +0.8. No start reached the lowest state directly: it came from changing or reordering another. Within 50 meV/atom of it, starts reached 2146 states, 1609 of them only once and 189 twice. By the Chao1 estimate about 6809 more in that range were missed.

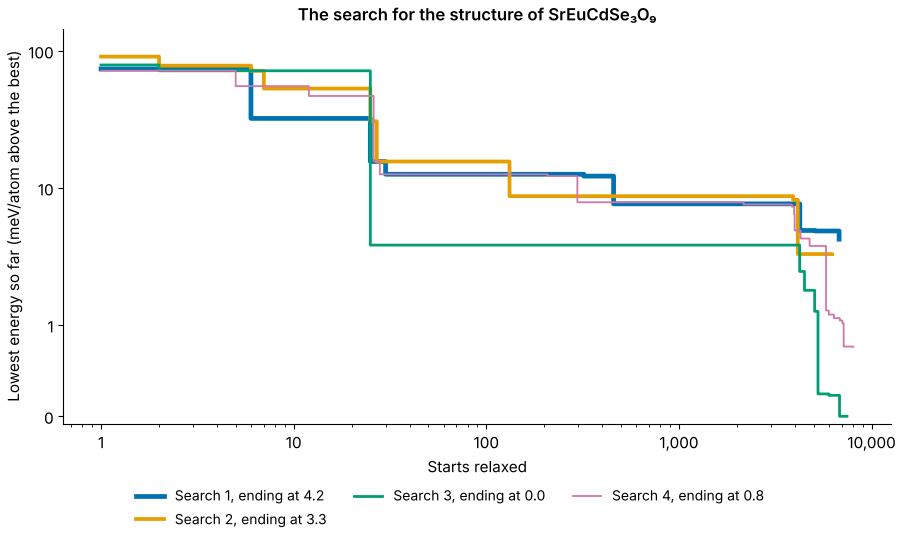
The lowest energy against the number of starts in 4 independent searches, which ended at 4.2, 3.3, 0.0 and 0.8 meV/atom above the lowest state. The first search's last step came from reordering its atoms. They were then merged, and 3,960 more starts, not shown, found nothing lower. The energy axis is linear up to 1 meV/atom and logarithmic above.

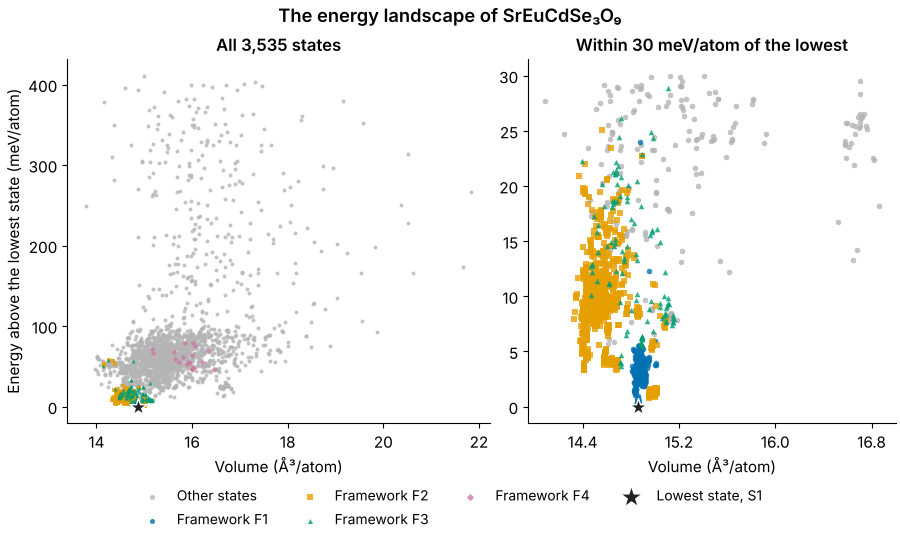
The energy and volume of the 3,535 states that the search relaxed fully, of which 1,753 lie within 30 meV/atom of the lowest. The lowest, S1, has space group P1 and 14.86 Å³/atom. Only the lower starts were followed to the end, so high states are under-counted. A framework's colour marks any state that loosely matches its geometry, in a cell of any size.

## The low-lying structures

S1, with 60 atoms in the cell that was calculated:
P1; a 9.483, b 9.648, c 10.817, α 83.3, β 81.2, γ 65.9
Sr 0.475 0.627 0.747
Sr 0.570 0.715 0.340
Sr 0.768 0.610 0.982
Sr 0.853 0.706 0.569
Eu 0.195 0.041 0.916
Eu 0.817 0.962 0.094
Eu 0.900 0.059 0.682
Eu 0.099 0.953 0.323
Cd 0.238 0.392 0.996
Cd 0.431 0.277 0.668
Cd 0.516 0.362 0.244
Cd 0.153 0.307 0.421
Se 0.568 0.932 0.830
Se 0.024 0.377 0.767
Se 0.646 0.291 0.897
Se 0.100 0.736 0.833
Se 0.921 0.271 0.164
Se 0.353 0.683 0.108
Se 0.990 0.615 0.225
Se 0.433 0.076 0.169
Se 0.237 0.593 0.495
Se 0.678 0.054 0.438
Se 0.315 0.985 0.555
Se 0.748 0.397 0.500
O 0.630 0.046 0.725
O 0.633 0.243 0.052
O 0.459 0.367 0.858
O 0.037 0.426 0.613
O 0.338 0.150 0.559
O 0.039 0.623 0.938
O 0.330 0.518 0.106
O 0.354 0.230 0.256
O 0.332 0.139 0.043
O 0.211 0.302 0.807
O 0.317 0.438 0.409
O 0.336 0.530 0.622
O 0.997 0.368 0.051
O 0.962 0.553 0.376
O 0.806 0.694 0.183
O 0.373 0.750 0.958
O 0.677 0.452 0.883
O 0.363 0.951 0.246
O 0.656 0.891 0.428
O 0.669 0.577 0.552
O 0.649 0.430 0.376
O 0.538 0.605 0.148
O 0.655 0.759 0.767
O 0.674 0.897 0.950
O 0.307 0.718 0.419
O 0.295 0.917 0.705
O 0.130 0.064 0.515
O 0.708 0.115 0.287
O 0.013 0.777 0.236
O 0.671 0.301 0.612
O 0.994 0.216 0.780
O 0.013 0.909 0.896
O 0.993 0.772 0.714
O 0.863 0.975 0.481
O 0.000 0.091 0.111
O 0.022 0.238 0.287
Sr has 7 O at 2.44–2.71 Å; Eu has 7 O at 2.44–2.71 Å; Cd has 6 or 7 O at 2.25–2.53 Å; Se has 3 O at 1.67–1.72 Å.
Volume 14.86 Å³/atom. Energy 0.0 meV/atom.
By those neighbours, the Sr polyhedra share corners and edges with one another and form chains; the Eu polyhedra share corners and edges with one another and form chains; the Cd polyhedra share corners and edges with one another and form chains; no two Se share an anion. All the bonds between cations and anions together form a three-dimensional network.

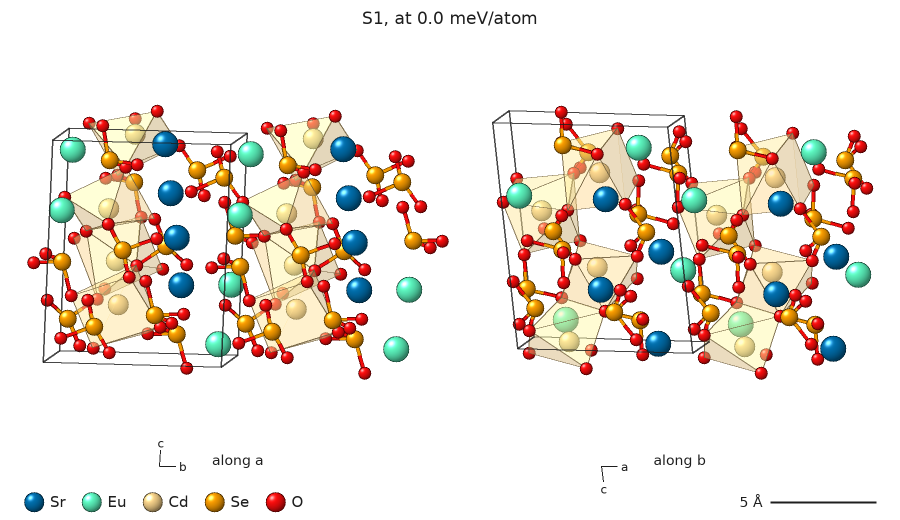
S1, at 0.0 meV/atom, seen along a (left) and along b (right), with its conventional cell outlined. Polyhedra are drawn round Cd, and the bonds of Sr and Eu are left out.

S2, with 60 atoms in the cell that was calculated:
P1; a 9.483, b 9.646, c 10.818, α 83.3, β 81.2, γ 65.9
Sr 0.475 0.627 0.748
Sr 0.570 0.716 0.341
Sr 0.099 0.953 0.324
Sr 0.852 0.706 0.570
Eu 0.195 0.041 0.917
Eu 0.817 0.962 0.095
Eu 0.769 0.609 0.983
Eu 0.899 0.060 0.683
Cd 0.238 0.391 0.997
Cd 0.431 0.278 0.669
Cd 0.516 0.361 0.245
Cd 0.153 0.307 0.422
Se 0.568 0.932 0.831
Se 0.023 0.377 0.768
Se 0.645 0.291 0.898
Se 0.100 0.737 0.834
Se 0.921 0.271 0.165
Se 0.353 0.683 0.109
Se 0.991 0.615 0.226
Se 0.433 0.075 0.170
Se 0.237 0.593 0.496
Se 0.679 0.053 0.439
Se 0.315 0.985 0.556
Se 0.747 0.398 0.501
O 0.629 0.046 0.726
O 0.632 0.243 0.053
O 0.459 0.367 0.858
O 0.036 0.426 0.614
O 0.337 0.150 0.560
O 0.039 0.623 0.940
O 0.331 0.518 0.107
O 0.353 0.230 0.257
O 0.333 0.139 0.044
O 0.210 0.302 0.808
O 0.317 0.438 0.411
O 0.336 0.531 0.623
O 0.998 0.368 0.053
O 0.962 0.554 0.377
O 0.806 0.694 0.184
O 0.372 0.750 0.959
O 0.677 0.451 0.884
O 0.362 0.950 0.246
O 0.655 0.891 0.429
O 0.668 0.578 0.553
O 0.648 0.431 0.377
O 0.539 0.606 0.148
O 0.655 0.759 0.768
O 0.675 0.897 0.950
O 0.307 0.718 0.419
O 0.296 0.917 0.706
O 0.130 0.064 0.517
O 0.708 0.115 0.288
O 0.013 0.778 0.237
O 0.670 0.302 0.613
O 0.994 0.216 0.781
O 0.013 0.910 0.897
O 0.992 0.772 0.716
O 0.863 0.974 0.482
O 0.000 0.091 0.112
O 0.021 0.238 0.288
Sr has 7 O at 2.48–2.70 Å; Eu has 7 O at 2.45–2.71 Å; Cd has 6 or 7 O at 2.25–2.54 Å; Se has 3 O at 1.68–1.72 Å.
Volume 14.86 Å³/atom. Energy +0.1 meV/atom.
By those neighbours, the Sr polyhedra share corners and edges with one another and form chains; the Eu polyhedra share corners and edges with one another and form isolated groups; the Cd polyhedra share corners and edges with one another and form chains; no two Se share an anion. All the bonds between cations and anions together form a three-dimensional network.

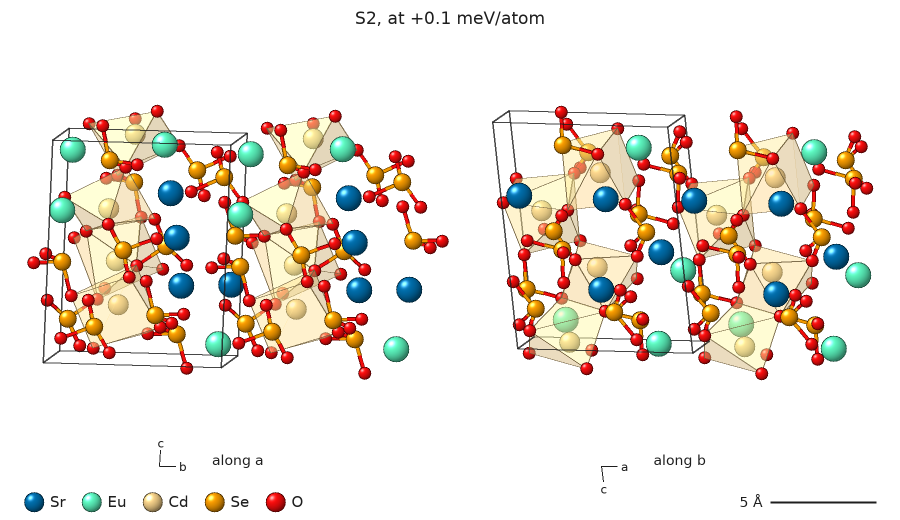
S2, at +0.1 meV/atom, seen along a (left) and along b (right), with its conventional cell outlined. Polyhedra are drawn round Cd, and the bonds of Sr and Eu are left out.

S3, with 60 atoms in the cell that was calculated:
P1; a 9.472, b 9.648, c 10.829, α 83.3, β 81.2, γ 65.9
Sr 0.818 0.960 0.095
Sr 0.572 0.713 0.341
Sr 0.770 0.607 0.983
Sr 0.101 0.951 0.324
Eu 0.476 0.625 0.748
Eu 0.197 0.039 0.917
Eu 0.903 0.057 0.682
Eu 0.854 0.705 0.570
Cd 0.239 0.389 0.996
Cd 0.433 0.275 0.669
Cd 0.518 0.359 0.244
Cd 0.155 0.305 0.421
Se 0.570 0.930 0.831
Se 0.026 0.375 0.767
Se 0.648 0.289 0.897
Se 0.102 0.734 0.834
Se 0.923 0.269 0.164
Se 0.355 0.681 0.109
Se 0.992 0.613 0.226
Se 0.434 0.073 0.170
Se 0.238 0.591 0.495
Se 0.680 0.051 0.439
Se 0.317 0.983 0.556
Se 0.750 0.395 0.501
O 0.632 0.043 0.726
O 0.634 0.240 0.051
O 0.461 0.365 0.858
O 0.039 0.424 0.613
O 0.340 0.148 0.559
O 0.041 0.621 0.939
O 0.333 0.516 0.105
O 0.355 0.227 0.256
O 0.334 0.137 0.044
O 0.212 0.300 0.807
O 0.317 0.437 0.408
O 0.338 0.527 0.621
O 0.999 0.365 0.052
O 0.962 0.552 0.377
O 0.807 0.692 0.183
O 0.376 0.748 0.959
O 0.678 0.450 0.884
O 0.365 0.948 0.246
O 0.658 0.889 0.428
O 0.671 0.575 0.553
O 0.650 0.428 0.377
O 0.540 0.602 0.149
O 0.657 0.757 0.768
O 0.677 0.895 0.951
O 0.308 0.716 0.419
O 0.297 0.916 0.706
O 0.132 0.062 0.516
O 0.709 0.113 0.288
O 0.015 0.775 0.236
O 0.673 0.298 0.612
O 0.995 0.214 0.781
O 0.015 0.907 0.897
O 0.996 0.769 0.715
O 0.865 0.972 0.482
O 0.003 0.089 0.112
O 0.023 0.236 0.288
Sr has 7 O at 2.44–2.71 Å; Eu has 7 O at 2.44–2.71 Å; Cd has 6 or 7 O at 2.25–2.53 Å; Se has 3 O at 1.68–1.72 Å.
Volume 14.86 Å³/atom. Energy +0.1 meV/atom.
By those neighbours, the Sr polyhedra share corners and edges with one another and form chains; the Eu polyhedra share edges with one another and form chains; the Cd polyhedra share corners and edges with one another and form chains; no two Se share an anion. All the bonds between cations and anions together form a three-dimensional network.

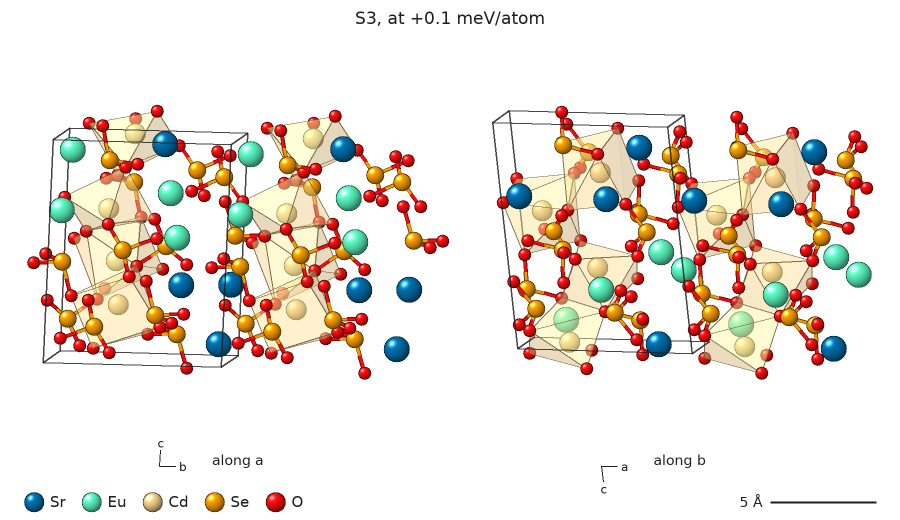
S3, at +0.1 meV/atom, seen along a (left) and along b (right), with its conventional cell outlined. Polyhedra are drawn round Cd, and the bonds of Sr and Eu are left out.

S4, with 60 atoms in the cell that was calculated:
P-1; a 9.486, b 9.644, c 10.815, α 83.3, β 81.2, γ 65.9
Sr 2i 0.141 0.292 0.416
Sr 2i 0.235 0.381 0.008
Eu 2i 0.482 0.627 0.763
Eu 2i 0.435 0.275 0.650
Cd 2i 0.904 0.056 0.664
Cd 2i 0.181 0.028 0.912
Se 2i 0.234 0.598 0.498
Se 2i 0.689 0.043 0.435
Se 2i 0.587 0.937 0.832
Se 2i 0.019 0.349 0.776
Se 2i 0.656 0.280 0.894
Se 2i 0.098 0.741 0.837
O 2i 0.295 0.711 0.393
O 2i 0.297 0.908 0.720
O 2i 0.124 0.032 0.526
O 2i 0.004 0.816 0.226
O 2i 0.018 0.896 0.922
O 2i 0.999 0.803 0.710
O 2i 0.664 0.033 0.720
O 2i 0.628 0.219 0.045
O 2i 0.471 0.359 0.851
O 2i 0.038 0.417 0.626
O 2i 0.342 0.117 0.551
O 2i 0.028 0.616 0.914
O 2i 0.322 0.557 0.096
O 2i 0.334 0.244 0.220
O 2i 0.314 0.096 0.044
O 2i 0.204 0.271 0.816
O 2i 0.321 0.425 0.435
O 2i 0.342 0.563 0.617
Sr has 7 O at 2.49–2.70 Å; Eu has 7 O at 2.44–2.71 Å; Cd has 6 or 7 O at 2.25–2.54 Å; Se has 3 O at 1.68–1.72 Å.
Volume 14.85 Å³/atom. Energy +0.1 meV/atom.
By those neighbours, the Sr polyhedra share corners and edges with one another and form chains; the Eu polyhedra share corners and edges with one another and form isolated groups; the Cd polyhedra share corners and edges with one another and form chains; no two Se share an anion. All the bonds between cations and anions together form a three-dimensional network.

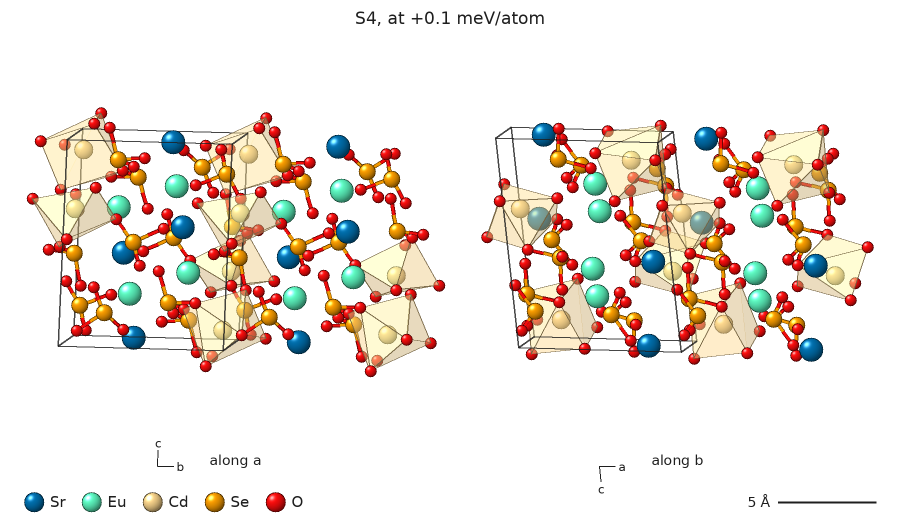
S4, at +0.1 meV/atom, seen along a (left) and along b (right), with its conventional cell outlined. Polyhedra are drawn round Cd, and the bonds of Sr and Eu are left out.

S5, with 60 atoms in the cell that was calculated:
P1; a 9.484, b 9.646, c 10.817, α 83.3, β 81.2, γ 65.9
Sr 0.476 0.626 0.748
Sr 0.195 0.041 0.917
Sr 0.571 0.715 0.341
Sr 0.769 0.609 0.983
Eu 0.817 0.962 0.095
Eu 0.901 0.059 0.682
Eu 0.100 0.952 0.324
Eu 0.854 0.707 0.569
Cd 0.238 0.391 0.996
Cd 0.432 0.277 0.668
Cd 0.517 0.362 0.244
Cd 0.154 0.306 0.421
Se 0.570 0.932 0.830
Se 0.025 0.377 0.767
Se 0.646 0.291 0.897
Se 0.100 0.736 0.834
Se 0.922 0.270 0.164
Se 0.353 0.684 0.109
Se 0.991 0.614 0.226
Se 0.433 0.075 0.169
Se 0.237 0.593 0.496
Se 0.679 0.054 0.439
Se 0.316 0.985 0.556
Se 0.749 0.397 0.500
O 0.631 0.046 0.725
O 0.633 0.243 0.052
O 0.460 0.366 0.858
O 0.039 0.425 0.612
O 0.339 0.150 0.559
O 0.040 0.623 0.939
O 0.331 0.519 0.106
O 0.354 0.230 0.255
O 0.333 0.138 0.043
O 0.211 0.302 0.807
O 0.317 0.438 0.410
O 0.336 0.530 0.622
O 0.998 0.367 0.052
O 0.962 0.552 0.377
O 0.806 0.693 0.183
O 0.373 0.751 0.959
O 0.677 0.452 0.884
O 0.364 0.951 0.246
O 0.657 0.891 0.428
O 0.670 0.578 0.553
O 0.650 0.430 0.377
O 0.539 0.605 0.149
O 0.657 0.759 0.767
O 0.676 0.897 0.950
O 0.308 0.718 0.420
O 0.297 0.917 0.706
O 0.131 0.063 0.517
O 0.708 0.116 0.288
O 0.013 0.776 0.237
O 0.671 0.301 0.612
O 0.994 0.217 0.780
O 0.014 0.909 0.897
O 0.994 0.772 0.715
O 0.863 0.975 0.482
O 0.001 0.090 0.112
O 0.023 0.237 0.288
Sr has 7 O at 2.44–2.72 Å; Eu has 7 O at 2.44–2.71 Å; Cd has 6 or 7 O at 2.25–2.54 Å; Se has 3 O at 1.67–1.72 Å.
Volume 14.85 Å³/atom. Energy +0.1 meV/atom.
By those neighbours, the Sr polyhedra share corners and edges with one another and form chains; the Eu polyhedra share corners and edges with one another and form chains; the Cd polyhedra share corners and edges with one another and form chains; no two Se share an anion. All the bonds between cations and anions together form a three-dimensional network.

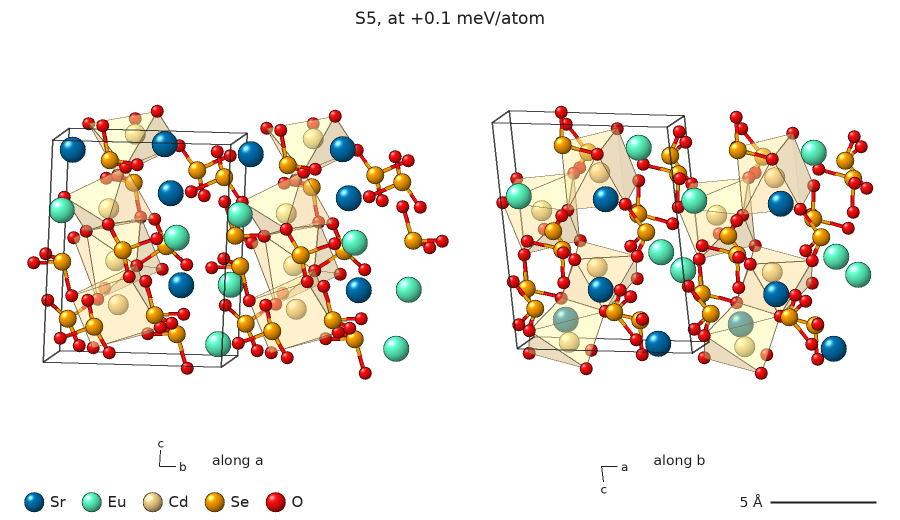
S5, at +0.1 meV/atom, seen along a (left) and along b (right), with its conventional cell outlined. Polyhedra are drawn round Cd, and the bonds of Sr and Eu are left out.

S6, with 60 atoms in the cell that was calculated:
P1; a 9.473, b 9.649, c 10.826, α 83.3, β 81.2, γ 65.9
Sr 0.570 0.714 0.340
Sr 0.769 0.608 0.982
Sr 0.100 0.952 0.323
Sr 0.853 0.705 0.569
Eu 0.474 0.626 0.747
Eu 0.195 0.040 0.916
Eu 0.817 0.961 0.094
Eu 0.901 0.058 0.682
Cd 0.238 0.390 0.996
Cd 0.432 0.276 0.668
Cd 0.517 0.360 0.243
Cd 0.153 0.306 0.420
Se 0.569 0.931 0.830
Se 0.024 0.376 0.767
Se 0.646 0.290 0.897
Se 0.101 0.735 0.833
Se 0.921 0.270 0.164
Se 0.354 0.682 0.108
Se 0.991 0.614 0.225
Se 0.433 0.074 0.169
Se 0.237 0.592 0.494
Se 0.679 0.052 0.438
Se 0.316 0.984 0.555
Se 0.748 0.396 0.500
O 0.630 0.044 0.726
O 0.633 0.242 0.051
O 0.459 0.366 0.857
O 0.038 0.425 0.612
O 0.338 0.149 0.559
O 0.040 0.621 0.938
O 0.331 0.517 0.105
O 0.354 0.228 0.255
O 0.333 0.138 0.043
O 0.211 0.301 0.806
O 0.316 0.438 0.408
O 0.337 0.528 0.620
O 0.998 0.366 0.052
O 0.962 0.552 0.376
O 0.806 0.693 0.182
O 0.374 0.749 0.958
O 0.677 0.451 0.883
O 0.363 0.949 0.245
O 0.656 0.890 0.428
O 0.669 0.576 0.553
O 0.649 0.429 0.376
O 0.539 0.603 0.148
O 0.656 0.758 0.767
O 0.675 0.896 0.950
O 0.307 0.717 0.418
O 0.295 0.917 0.705
O 0.130 0.063 0.515
O 0.708 0.113 0.287
O 0.013 0.776 0.236
O 0.672 0.299 0.612
O 0.994 0.215 0.780
O 0.014 0.908 0.896
O 0.994 0.770 0.714
O 0.864 0.973 0.481
O 0.001 0.090 0.111
O 0.021 0.237 0.287
Sr has 7 O at 2.44–2.72 Å; Eu has 7 O at 2.44–2.71 Å; Cd has 6 or 7 O at 2.25–2.53 Å; Se has 3 O at 1.68–1.72 Å.
Volume 14.86 Å³/atom. Energy +0.2 meV/atom.
By those neighbours, the Sr polyhedra share corners and edges with one another and form sheets; the Eu polyhedra share corners and edges with one another and form isolated groups; the Cd polyhedra share corners and edges with one another and form chains; no two Se share an anion. All the bonds between cations and anions together form a three-dimensional network.

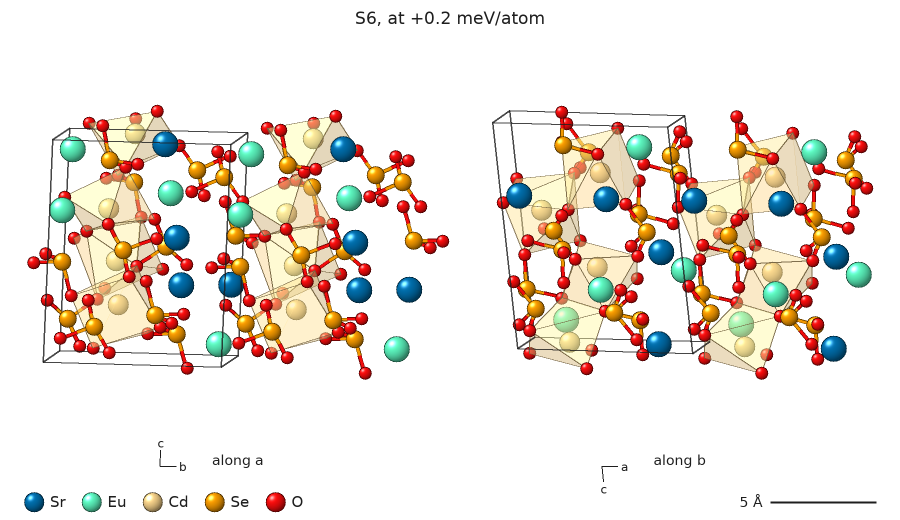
S6, at +0.2 meV/atom, seen along a (left) and along b (right), with its conventional cell outlined. Polyhedra are drawn round Cd, and the bonds of Sr and Eu are left out.

S7, with 60 atoms in the cell that was calculated:
P1; a 9.475, b 9.648, c 10.823, α 83.3, β 81.2, γ 66.0
Sr 0.475 0.626 0.748
Sr 0.570 0.716 0.341
Sr 0.768 0.609 0.983
Sr 0.099 0.953 0.324
Eu 0.195 0.041 0.917
Eu 0.816 0.962 0.095
Eu 0.900 0.059 0.683
Eu 0.853 0.707 0.570
Cd 0.238 0.391 0.997
Cd 0.431 0.278 0.669
Cd 0.516 0.362 0.244
Cd 0.153 0.307 0.421
Se 0.568 0.932 0.831
Se 0.024 0.377 0.767
Se 0.646 0.291 0.898
Se 0.100 0.736 0.834
Se 0.921 0.271 0.164
Se 0.353 0.683 0.109
Se 0.990 0.615 0.226
Se 0.433 0.076 0.170
Se 0.236 0.593 0.496
Se 0.678 0.054 0.439
Se 0.315 0.985 0.556
Se 0.748 0.398 0.501
O 0.629 0.046 0.726
O 0.632 0.243 0.053
O 0.459 0.367 0.858
O 0.037 0.426 0.613
O 0.338 0.150 0.560
O 0.039 0.623 0.939
O 0.330 0.518 0.106
O 0.353 0.230 0.256
O 0.332 0.139 0.044
O 0.210 0.302 0.807
O 0.316 0.438 0.410
O 0.336 0.531 0.623
O 0.997 0.367 0.053
O 0.962 0.553 0.377
O 0.805 0.694 0.183
O 0.373 0.750 0.959
O 0.677 0.452 0.884
O 0.363 0.951 0.246
O 0.656 0.892 0.428
O 0.669 0.578 0.553
O 0.649 0.431 0.377
O 0.538 0.605 0.149
O 0.655 0.759 0.768
O 0.674 0.897 0.951
O 0.306 0.718 0.419
O 0.295 0.917 0.706
O 0.130 0.064 0.516
O 0.707 0.116 0.288
O 0.013 0.778 0.237
O 0.671 0.301 0.613
O 0.994 0.216 0.781
O 0.013 0.909 0.898
O 0.993 0.772 0.715
O 0.863 0.975 0.482
O 0.000 0.091 0.112
O 0.021 0.238 0.288
Sr has 7 O at 2.44–2.72 Å; Eu has 7 O at 2.44–2.71 Å; Cd has 6 or 7 O at 2.25–2.53 Å; Se has 3 O at 1.67–1.72 Å.
Volume 14.86 Å³/atom. Energy +0.2 meV/atom.
By those neighbours, the Sr polyhedra share corners and edges with one another and form chains; the Eu polyhedra share corners and edges with one another and form isolated groups; the Cd polyhedra share corners and edges with one another and form chains; no two Se share an anion. All the bonds between cations and anions together form a three-dimensional network.

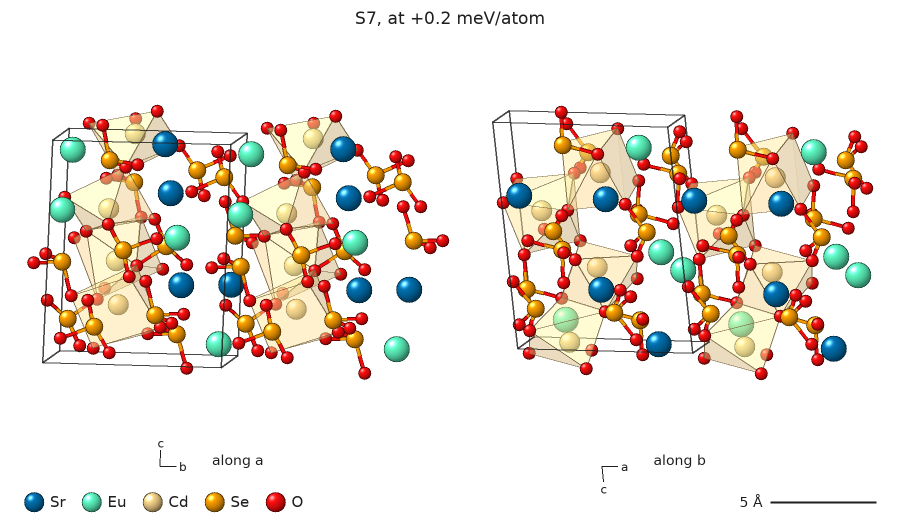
S7, at +0.2 meV/atom, seen along a (left) and along b (right), with its conventional cell outlined. Polyhedra are drawn round Cd, and the bonds of Sr and Eu are left out.

S8, with 60 atoms in the cell that was calculated:
P-1; a 9.482, b 9.645, c 10.823, α 83.3, β 81.2, γ 65.9
Sr 2i 0.482 0.628 0.762
Sr 2i 0.236 0.381 0.008
Eu 2i 0.139 0.293 0.416
Eu 2i 0.434 0.275 0.650
Cd 2i 0.903 0.057 0.664
Cd 2i 0.182 0.027 0.911
Se 2i 0.234 0.598 0.499
Se 2i 0.689 0.043 0.435
Se 2i 0.587 0.937 0.832
Se 2i 0.019 0.349 0.777
Se 2i 0.656 0.281 0.894
Se 2i 0.098 0.741 0.837
O 2i 0.295 0.711 0.393
O 2i 0.298 0.908 0.719
O 2i 0.124 0.032 0.525
O 2i 0.003 0.817 0.227
O 2i 0.679 0.575 0.564
O 2i 0.019 0.895 0.924
O 2i 0.998 0.804 0.711
O 2i 0.664 0.033 0.720
O 2i 0.627 0.220 0.045
O 2i 0.471 0.360 0.851
O 2i 0.039 0.416 0.627
O 2i 0.341 0.118 0.551
O 2i 0.028 0.616 0.914
O 2i 0.321 0.557 0.097
O 2i 0.334 0.243 0.221
O 2i 0.314 0.096 0.045
O 2i 0.205 0.270 0.816
O 2i 0.341 0.563 0.618
Sr has 7 O at 2.49–2.69 Å; Eu has 7 O at 2.44–2.71 Å; Cd has 6 or 7 O at 2.25–2.53 Å; Se has 3 O at 1.68–1.72 Å.
Volume 14.86 Å³/atom. Energy +0.2 meV/atom.
By those neighbours, the Sr polyhedra share corners and edges with one another and form chains; the Eu polyhedra share edges with one another and form isolated groups; the Cd polyhedra share corners and edges with one another and form chains; no two Se share an anion. All the bonds between cations and anions together form a three-dimensional network.

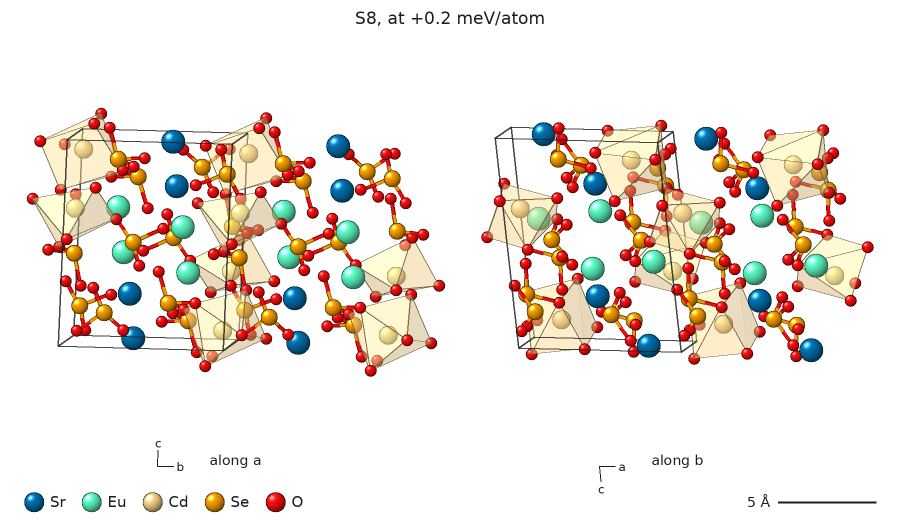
S8, at +0.2 meV/atom, seen along a (left) and along b (right), with its conventional cell outlined. Polyhedra are drawn round Cd, and the bonds of Sr and Eu are left out.

S9, with 60 atoms in the cell that was calculated:
P1; a 9.473, b 9.646, c 10.828, α 83.3, β 81.3, γ 65.9
Sr 0.475 0.627 0.750
Sr 0.569 0.716 0.343
Sr 0.900 0.060 0.684
Sr 0.099 0.954 0.326
Eu 0.194 0.042 0.919
Eu 0.816 0.962 0.098
Eu 0.768 0.610 0.985
Eu 0.853 0.707 0.572
Cd 0.237 0.392 0.999
Cd 0.431 0.278 0.671
Cd 0.516 0.362 0.247
Cd 0.153 0.307 0.424
Se 0.568 0.933 0.833
Se 0.023 0.378 0.770
Se 0.645 0.292 0.900
Se 0.100 0.737 0.837
Se 0.921 0.272 0.166
Se 0.353 0.684 0.111
Se 0.990 0.615 0.229
Se 0.433 0.076 0.172
Se 0.236 0.594 0.498
Se 0.679 0.054 0.441
Se 0.315 0.985 0.558
Se 0.748 0.398 0.503
O 0.629 0.047 0.728
O 0.631 0.243 0.055
O 0.458 0.367 0.861
O 0.036 0.426 0.615
O 0.338 0.150 0.562
O 0.039 0.624 0.942
O 0.330 0.519 0.109
O 0.353 0.230 0.259
O 0.332 0.139 0.046
O 0.210 0.302 0.810
O 0.316 0.439 0.413
O 0.336 0.531 0.625
O 0.998 0.368 0.055
O 0.962 0.554 0.379
O 0.805 0.694 0.186
O 0.373 0.751 0.961
O 0.676 0.452 0.887
O 0.362 0.951 0.248
O 0.656 0.892 0.430
O 0.668 0.579 0.555
O 0.648 0.431 0.379
O 0.538 0.606 0.151
O 0.655 0.760 0.770
O 0.675 0.898 0.952
O 0.306 0.718 0.421
O 0.295 0.917 0.708
O 0.130 0.065 0.518
O 0.708 0.116 0.290
O 0.013 0.778 0.239
O 0.671 0.302 0.615
O 0.993 0.217 0.783
O 0.013 0.910 0.900
O 0.993 0.772 0.717
O 0.863 0.975 0.484
O 0.000 0.091 0.114
O 0.020 0.239 0.290
Sr has 7 O at 2.44–2.72 Å; Eu has 7 O at 2.44–2.71 Å; Cd has 6 or 7 O at 2.25–2.53 Å; Se has 3 O at 1.67–1.72 Å.
Volume 14.85 Å³/atom. Energy +0.2 meV/atom.
By those neighbours, the Sr polyhedra share corners and edges with one another and form isolated groups; the Eu polyhedra share corners and edges with one another and form isolated groups; the Cd polyhedra share corners and edges with one another and form chains; no two Se share an anion. All the bonds between cations and anions together form a three-dimensional network.

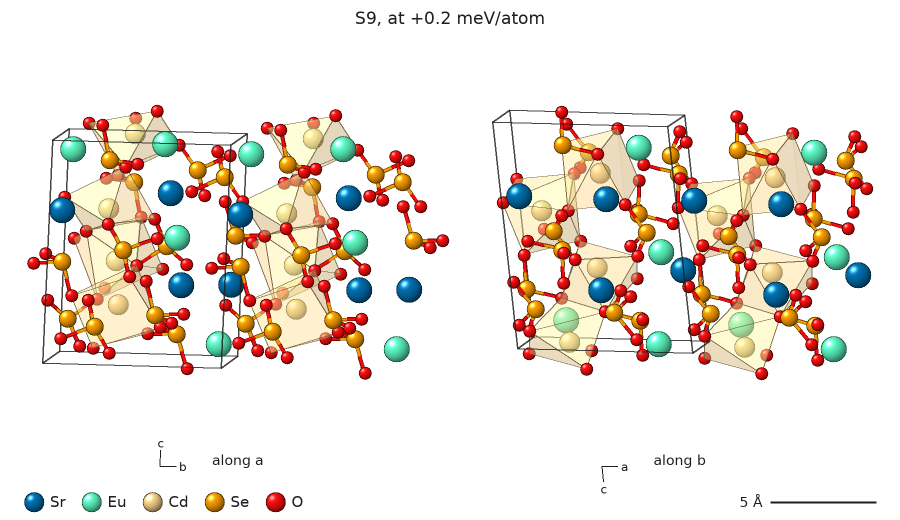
S9, at +0.2 meV/atom, seen along a (left) and along b (right), with its conventional cell outlined. Polyhedra are drawn round Cd, and the bonds of Sr and Eu are left out.

S10, with 60 atoms in the cell that was calculated:
P1; a 9.482, b 9.648, c 10.819, α 83.3, β 81.2, γ 65.9
Sr 0.476 0.626 0.748
Sr 0.817 0.962 0.095
Sr 0.571 0.714 0.341
Sr 0.769 0.609 0.983
Eu 0.196 0.040 0.917
Eu 0.901 0.058 0.682
Eu 0.100 0.951 0.324
Eu 0.854 0.706 0.569
Cd 0.238 0.391 0.996
Cd 0.432 0.277 0.668
Cd 0.517 0.361 0.244
Cd 0.154 0.306 0.421
Se 0.569 0.931 0.831
Se 0.025 0.376 0.767
Se 0.647 0.291 0.897
Se 0.101 0.736 0.834
Se 0.922 0.270 0.164
Se 0.354 0.683 0.109
Se 0.991 0.614 0.225
Se 0.433 0.075 0.170
Se 0.237 0.592 0.496
Se 0.679 0.053 0.439
Se 0.316 0.984 0.556
Se 0.749 0.396 0.500
O 0.630 0.045 0.726
O 0.633 0.242 0.052
O 0.460 0.366 0.858
O 0.038 0.425 0.612
O 0.339 0.149 0.560
O 0.039 0.622 0.939
O 0.331 0.518 0.106
O 0.354 0.230 0.256
O 0.332 0.138 0.044
O 0.211 0.301 0.807
O 0.317 0.437 0.410
O 0.337 0.530 0.623
O 0.998 0.367 0.052
O 0.962 0.552 0.377
O 0.806 0.693 0.183
O 0.374 0.749 0.959
O 0.678 0.451 0.884
O 0.364 0.950 0.247
O 0.657 0.890 0.428
O 0.670 0.577 0.553
O 0.650 0.429 0.376
O 0.539 0.604 0.149
O 0.656 0.759 0.768
O 0.675 0.897 0.951
O 0.308 0.717 0.420
O 0.296 0.916 0.705
O 0.131 0.063 0.516
O 0.708 0.114 0.288
O 0.014 0.776 0.236
O 0.672 0.300 0.612
O 0.995 0.215 0.780
O 0.014 0.909 0.897
O 0.994 0.771 0.715
O 0.864 0.974 0.482
O 0.001 0.090 0.111
O 0.023 0.236 0.287
Sr has 7 O at 2.44–2.71 Å; Eu has 7 O at 2.44–2.71 Å; Cd has 6 or 7 O at 2.25–2.53 Å; Se has 3 O at 1.67–1.72 Å.
Volume 14.86 Å³/atom. Energy +0.2 meV/atom.
By those neighbours, the Sr polyhedra share corners and edges with one another and form chains; the Eu polyhedra share corners and edges with one another and form chains; the Cd polyhedra share corners and edges with one another and form chains; no two Se share an anion. All the bonds between cations and anions together form a three-dimensional network.

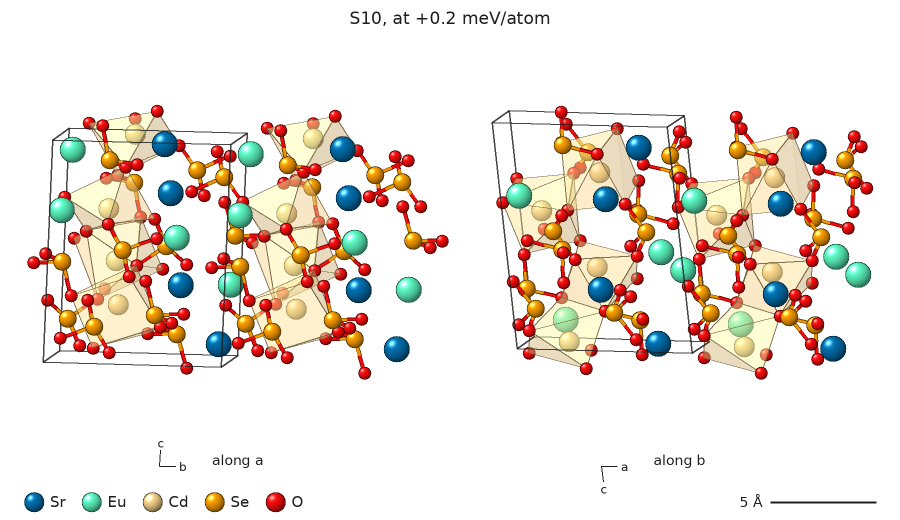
S10, at +0.2 meV/atom, seen along a (left) and along b (right), with its conventional cell outlined. Polyhedra are drawn round Cd, and the bonds of Sr and Eu are left out.

S11, with 60 atoms in the cell that was calculated:
P1; a 9.483, b 9.645, c 10.819, α 83.3, β 81.2, γ 65.9
Sr 0.476 0.626 0.749
Sr 0.817 0.962 0.096
Sr 0.570 0.715 0.341
Sr 0.100 0.953 0.325
Eu 0.195 0.041 0.917
Eu 0.769 0.609 0.983
Eu 0.900 0.059 0.683
Eu 0.853 0.707 0.571
Cd 0.238 0.391 0.997
Cd 0.431 0.277 0.669
Cd 0.516 0.361 0.245
Cd 0.153 0.307 0.422
Se 0.569 0.932 0.832
Se 0.024 0.377 0.768
Se 0.646 0.291 0.898
Se 0.100 0.736 0.835
Se 0.922 0.271 0.165
Se 0.354 0.683 0.109
Se 0.991 0.615 0.227
Se 0.433 0.075 0.171
Se 0.237 0.593 0.497
Se 0.679 0.053 0.440
Se 0.316 0.985 0.557
Se 0.748 0.397 0.501
O 0.630 0.046 0.726
O 0.633 0.242 0.053
O 0.459 0.366 0.859
O 0.037 0.426 0.614
O 0.338 0.150 0.560
O 0.040 0.623 0.940
O 0.331 0.517 0.107
O 0.353 0.229 0.257
O 0.333 0.138 0.044
O 0.211 0.302 0.808
O 0.317 0.438 0.411
O 0.336 0.530 0.623
O 0.999 0.367 0.053
O 0.962 0.553 0.378
O 0.806 0.694 0.184
O 0.373 0.750 0.959
O 0.677 0.451 0.884
O 0.363 0.950 0.247
O 0.656 0.891 0.429
O 0.669 0.577 0.554
O 0.649 0.430 0.377
O 0.539 0.605 0.149
O 0.656 0.759 0.769
O 0.676 0.897 0.951
O 0.307 0.717 0.420
O 0.297 0.916 0.706
O 0.130 0.063 0.517
O 0.707 0.115 0.289
O 0.014 0.777 0.237
O 0.671 0.301 0.613
O 0.994 0.216 0.781
O 0.013 0.909 0.898
O 0.993 0.771 0.716
O 0.863 0.974 0.482
O 0.001 0.091 0.112
O 0.021 0.238 0.289
Sr has 7 O at 2.49–2.70 Å; Eu has 7 O at 2.44–2.71 Å; Cd has 6 or 7 O at 2.25–2.54 Å; Se has 3 O at 1.68–1.72 Å.
Volume 14.86 Å³/atom. Energy +0.2 meV/atom.
By those neighbours, the Sr polyhedra share corners and edges with one another and form chains; the Eu polyhedra share corners and edges with one another and form isolated groups; the Cd polyhedra share corners and edges with one another and form chains; no two Se share an anion. All the bonds between cations and anions together form a three-dimensional network.

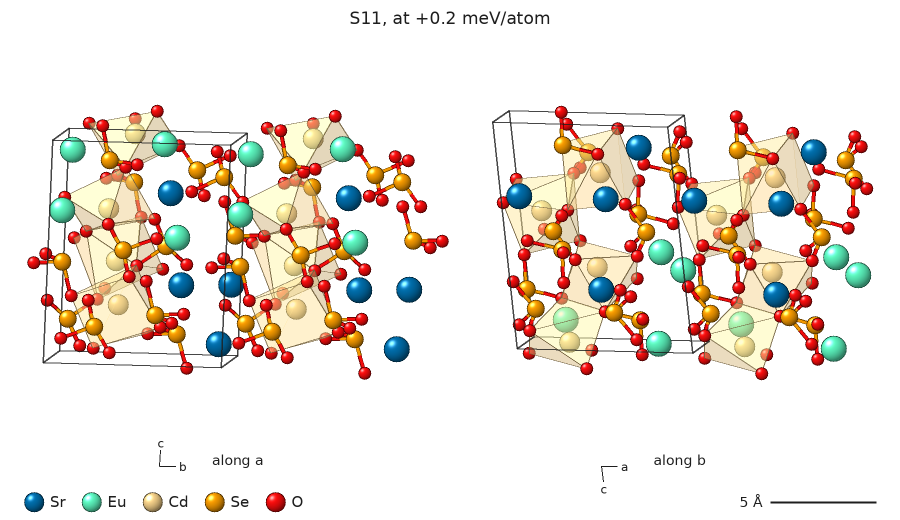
S11, at +0.2 meV/atom, seen along a (left) and along b (right), with its conventional cell outlined. Polyhedra are drawn round Cd, and the bonds of Sr and Eu are left out.

S12, with 60 atoms in the cell that was calculated:
P1; a 9.483, b 9.647, c 10.820, α 83.3, β 81.2, γ 65.9
Sr 0.194 0.040 0.917
Sr 0.817 0.961 0.095
Sr 0.769 0.607 0.983
Sr 0.099 0.951 0.324
Eu 0.474 0.626 0.748
Eu 0.570 0.714 0.342
Eu 0.901 0.057 0.682
Eu 0.853 0.705 0.570
Cd 0.238 0.390 0.996
Cd 0.432 0.275 0.668
Cd 0.516 0.360 0.243
Cd 0.153 0.305 0.420
Se 0.570 0.930 0.831
Se 0.024 0.376 0.767
Se 0.646 0.290 0.897
Se 0.101 0.735 0.834
Se 0.921 0.269 0.164
Se 0.354 0.682 0.109
Se 0.990 0.613 0.226
Se 0.432 0.074 0.169
Se 0.236 0.591 0.495
Se 0.679 0.053 0.439
Se 0.316 0.983 0.556
Se 0.748 0.395 0.501
O 0.631 0.044 0.726
O 0.633 0.241 0.051
O 0.459 0.365 0.857
O 0.037 0.424 0.612
O 0.339 0.149 0.558
O 0.040 0.621 0.939
O 0.331 0.517 0.105
O 0.352 0.229 0.254
O 0.333 0.137 0.042
O 0.211 0.300 0.807
O 0.316 0.437 0.408
O 0.337 0.528 0.621
O 0.998 0.365 0.053
O 0.961 0.552 0.377
O 0.806 0.692 0.183
O 0.374 0.750 0.959
O 0.676 0.451 0.884
O 0.362 0.949 0.245
O 0.656 0.890 0.429
O 0.669 0.576 0.554
O 0.648 0.429 0.378
O 0.539 0.603 0.149
O 0.656 0.757 0.768
O 0.676 0.895 0.951
O 0.306 0.716 0.419
O 0.297 0.917 0.706
O 0.131 0.062 0.516
O 0.707 0.114 0.288
O 0.013 0.776 0.237
O 0.672 0.299 0.613
O 0.993 0.216 0.781
O 0.014 0.907 0.897
O 0.994 0.770 0.714
O 0.864 0.974 0.481
O 0.001 0.089 0.112
O 0.020 0.236 0.288
Sr has 7 O at 2.44–2.71 Å; Eu has 7 O at 2.44–2.71 Å; Cd has 6 or 7 O at 2.25–2.53 Å; Se has 3 O at 1.67–1.72 Å.
Volume 14.86 Å³/atom. Energy +0.3 meV/atom.
By those neighbours, the Sr polyhedra share corners and edges with one another and form isolated groups; the Eu polyhedra share corners and edges with one another and form isolated groups; the Cd polyhedra share corners and edges with one another and form chains; no two Se share an anion. All the bonds between cations and anions together form a three-dimensional network.

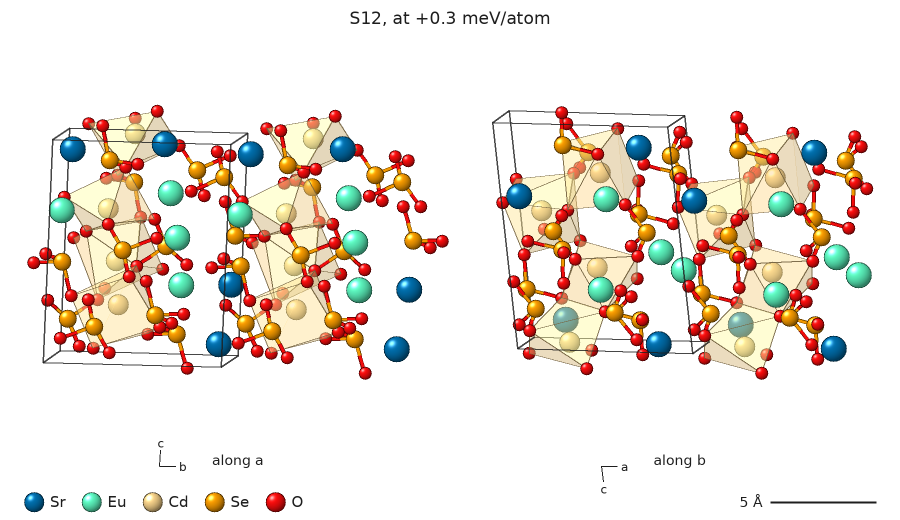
S12, at +0.3 meV/atom, seen along a (left) and along b (right), with its conventional cell outlined. Polyhedra are drawn round Cd, and the bonds of Sr and Eu are left out.

S13, with 60 atoms in the cell that was calculated:
P-1; a 9.482, b 9.649, c 10.816, α 83.3, β 81.2, γ 65.9
Sr 2i 0.141 0.293 0.415
Sr 2i 0.434 0.275 0.650
Eu 2i 0.481 0.627 0.764
Eu 2i 0.235 0.383 0.009
Cd 2i 0.903 0.057 0.664
Cd 2i 0.181 0.028 0.911
Se 2i 0.235 0.598 0.498
Se 2i 0.689 0.042 0.434
Se 2i 0.586 0.936 0.832
Se 2i 0.018 0.350 0.777
Se 2i 0.656 0.280 0.893
Se 2i 0.098 0.742 0.836
O 2i 0.296 0.712 0.394
O 2i 0.297 0.909 0.720
O 2i 0.124 0.033 0.526
O 2i 0.005 0.815 0.227
O 2i 0.018 0.896 0.922
O 2i 0.998 0.804 0.710
O 2i 0.663 0.033 0.720
O 2i 0.628 0.218 0.044
O 2i 0.471 0.359 0.851
O 2i 0.038 0.417 0.627
O 2i 0.342 0.118 0.552
O 2i 0.028 0.617 0.913
O 2i 0.322 0.558 0.096
O 2i 0.334 0.244 0.221
O 2i 0.313 0.097 0.045
O 2i 0.204 0.271 0.816
O 2i 0.322 0.425 0.435
O 2i 0.341 0.562 0.618
Sr has 7 O at 2.44–2.72 Å; Eu has 7 O at 2.48–2.69 Å; Cd has 6 or 7 O at 2.25–2.53 Å; Se has 3 O at 1.67–1.72 Å.
Volume 14.86 Å³/atom. Energy +0.3 meV/atom.
By those neighbours, the Sr polyhedra share edges with one another and form isolated groups; the Eu polyhedra share corners and edges with one another and form chains; the Cd polyhedra share corners and edges with one another and form chains; no two Se share an anion. All the bonds between cations and anions together form a three-dimensional network.

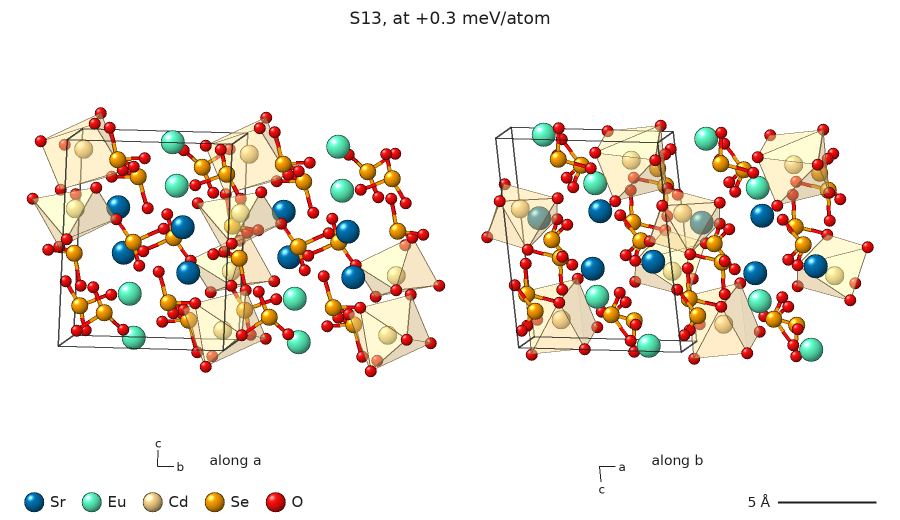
S13, at +0.3 meV/atom, seen along a (left) and along b (right), with its conventional cell outlined. Polyhedra are drawn round Cd, and the bonds of Sr and Eu are left out.

S14, with 60 atoms in the cell that was calculated:
P1; a 9.484, b 9.646, c 10.817, α 83.3, β 81.3, γ 65.9
Sr 0.476 0.625 0.748
Sr 0.194 0.040 0.917
Sr 0.770 0.607 0.983
Sr 0.100 0.951 0.324
Eu 0.816 0.960 0.095
Eu 0.571 0.715 0.341
Eu 0.901 0.058 0.682
Eu 0.853 0.706 0.569
Cd 0.239 0.389 0.996
Cd 0.432 0.276 0.668
Cd 0.516 0.360 0.244
Cd 0.154 0.305 0.421
Se 0.570 0.930 0.830
Se 0.024 0.376 0.767
Se 0.646 0.290 0.897
Se 0.100 0.735 0.834
Se 0.922 0.269 0.164
Se 0.354 0.682 0.109
Se 0.991 0.613 0.226
Se 0.433 0.074 0.169
Se 0.237 0.591 0.496
Se 0.679 0.053 0.439
Se 0.317 0.983 0.556
Se 0.748 0.396 0.500
O 0.631 0.044 0.725
O 0.632 0.242 0.052
O 0.459 0.365 0.858
O 0.038 0.424 0.612
O 0.339 0.148 0.559
O 0.040 0.621 0.939
O 0.331 0.517 0.106
O 0.353 0.229 0.255
O 0.334 0.137 0.042
O 0.211 0.300 0.806
O 0.316 0.437 0.410
O 0.337 0.529 0.622
O 0.998 0.365 0.052
O 0.962 0.551 0.377
O 0.807 0.692 0.183
O 0.373 0.750 0.959
O 0.677 0.450 0.884
O 0.362 0.949 0.245
O 0.657 0.891 0.428
O 0.669 0.576 0.553
O 0.648 0.430 0.377
O 0.539 0.604 0.148
O 0.657 0.757 0.767
O 0.676 0.895 0.950
O 0.307 0.716 0.418
O 0.297 0.916 0.706
O 0.131 0.062 0.516
O 0.707 0.115 0.288
O 0.013 0.776 0.237
O 0.671 0.300 0.613
O 0.994 0.215 0.781
O 0.014 0.908 0.897
O 0.993 0.770 0.715
O 0.864 0.974 0.481
O 0.001 0.089 0.112
O 0.021 0.236 0.288
Sr has 7 O at 2.44–2.72 Å; Eu has 7 O at 2.44–2.71 Å; Cd has 6 or 7 O at 2.25–2.53 Å; Se has 3 O at 1.67–1.72 Å.
Volume 14.86 Å³/atom. Energy +0.3 meV/atom.
By those neighbours, the Sr polyhedra share corners and edges with one another and form isolated groups; the Eu polyhedra share corners and edges with one another and form chains; the Cd polyhedra share corners and edges with one another and form chains; no two Se share an anion. All the bonds between cations and anions together form a three-dimensional network.

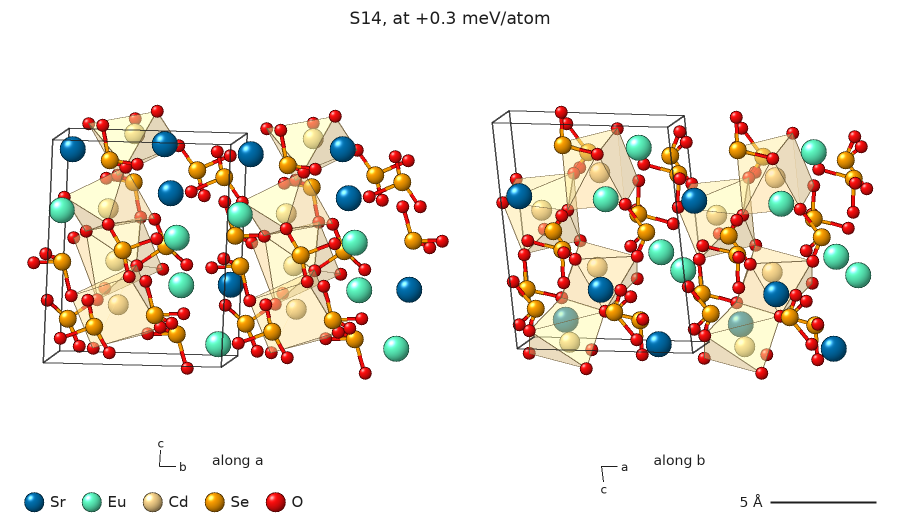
S14, at +0.3 meV/atom, seen along a (left) and along b (right), with its conventional cell outlined. Polyhedra are drawn round Cd, and the bonds of Sr and Eu are left out.

S15, with 60 atoms in the cell that was calculated:
P1; a 9.473, b 9.651, c 10.824, α 83.3, β 81.2, γ 65.9
Sr 0.476 0.627 0.748
Sr 0.570 0.716 0.340
Sr 0.768 0.610 0.983
Sr 0.901 0.059 0.681
Eu 0.195 0.041 0.917
Eu 0.817 0.962 0.095
Eu 0.100 0.953 0.323
Eu 0.854 0.707 0.569
Cd 0.238 0.392 0.996
Cd 0.432 0.278 0.669
Cd 0.516 0.362 0.244
Cd 0.154 0.307 0.421
Se 0.569 0.933 0.830
Se 0.024 0.377 0.767
Se 0.646 0.292 0.898
Se 0.100 0.737 0.834
Se 0.921 0.271 0.164
Se 0.353 0.684 0.109
Se 0.990 0.615 0.226
Se 0.434 0.076 0.169
Se 0.237 0.594 0.496
Se 0.679 0.054 0.438
Se 0.316 0.985 0.556
Se 0.749 0.398 0.500
O 0.630 0.047 0.726
O 0.632 0.244 0.052
O 0.459 0.367 0.858
O 0.038 0.426 0.612
O 0.339 0.150 0.560
O 0.039 0.623 0.938
O 0.330 0.519 0.106
O 0.354 0.230 0.256
O 0.332 0.140 0.044
O 0.211 0.302 0.807
O 0.317 0.439 0.410
O 0.336 0.531 0.622
O 0.997 0.368 0.052
O 0.962 0.553 0.376
O 0.806 0.694 0.183
O 0.374 0.750 0.958
O 0.677 0.452 0.884
O 0.364 0.951 0.246
O 0.657 0.891 0.427
O 0.669 0.578 0.553
O 0.650 0.431 0.376
O 0.538 0.605 0.149
O 0.656 0.760 0.767
O 0.674 0.898 0.951
O 0.307 0.718 0.419
O 0.295 0.917 0.705
O 0.131 0.064 0.515
O 0.708 0.116 0.288
O 0.013 0.777 0.236
O 0.672 0.301 0.612
O 0.994 0.216 0.780
O 0.013 0.910 0.897
O 0.994 0.772 0.714
O 0.864 0.975 0.482
O 0.001 0.091 0.111
O 0.022 0.238 0.287
Sr has 7 O at 2.44–2.72 Å; Eu has 7 O at 2.48–2.70 Å; Cd has 6 or 7 O at 2.25–2.52 Å; Se has 3 O at 1.67–1.72 Å.
Volume 14.86 Å³/atom. Energy +0.3 meV/atom.
By those neighbours, the Sr polyhedra share corners and edges with one another and form isolated groups and chains; the Eu polyhedra share corners and edges with one another and form isolated groups; the Cd polyhedra share corners and edges with one another and form chains; no two Se share an anion. All the bonds between cations and anions together form a three-dimensional network.

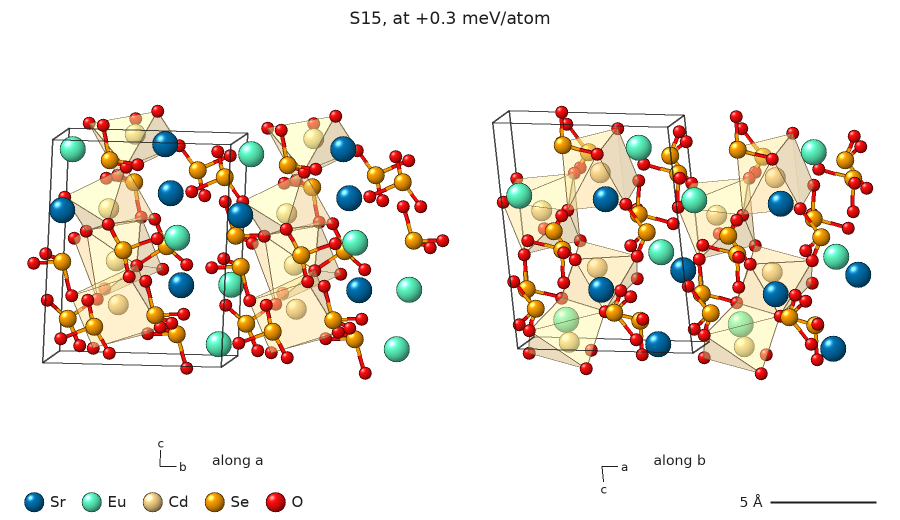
S15, at +0.3 meV/atom, seen along a (left) and along b (right), with its conventional cell outlined. Polyhedra are drawn round Cd, and the bonds of Sr and Eu are left out.

S688, with 60 atoms in the cell that was calculated:
P1; a 8.695, b 10.158, c 10.538, α 106.3, β 92.4, γ 99.3
Sr 0.313 0.696 0.372
Sr 0.506 0.037 0.205
Sr 0.495 0.965 0.793
Sr 0.016 0.976 0.296
Eu 0.344 0.632 0.957
Eu 0.687 0.306 0.627
Eu 0.658 0.369 0.040
Eu 0.985 0.027 0.702
Cd 0.161 0.312 0.115
Cd 0.840 0.690 0.883
Cd 0.822 0.649 0.451
Cd 0.179 0.353 0.547
Se 0.993 0.618 0.154
Se 0.668 0.719 0.180
Se 0.177 0.955 0.980
Se 0.474 0.395 0.354
Se 0.333 0.283 0.818
Se 0.008 0.384 0.844
Se 0.527 0.607 0.644
Se 0.824 0.047 0.018
Se 0.667 0.956 0.488
Se 0.334 0.046 0.510
Se 0.855 0.289 0.314
Se 0.146 0.713 0.685
O 0.305 0.436 0.303
O 0.345 0.894 0.997
O 0.657 0.586 0.251
O 0.923 0.365 0.198
O 0.189 0.089 0.124
O 0.490 0.765 0.198
O 0.021 0.707 0.318
O 0.518 0.283 0.215
O 0.644 0.626 0.015
O 0.779 0.967 0.135
O 0.169 0.570 0.129
O 0.004 0.752 0.086
O 0.656 0.108 0.001
O 0.697 0.567 0.695
O 0.997 0.250 0.913
O 0.223 0.036 0.864
O 0.483 0.719 0.782
O 0.831 0.432 0.868
O 0.357 0.375 0.983
O 0.811 0.913 0.874
O 0.979 0.294 0.680
O 0.078 0.636 0.800
O 0.511 0.236 0.800
O 0.344 0.415 0.747
O 0.984 0.763 0.632
O 0.017 0.239 0.366
O 0.319 0.912 0.577
O 0.590 0.712 0.548
O 0.823 0.421 0.445
O 0.160 0.100 0.536
O 0.698 0.046 0.651
O 0.178 0.581 0.554
O 0.303 0.955 0.347
O 0.410 0.290 0.449
O 0.840 0.901 0.462
O 0.683 0.090 0.421
Sr has 7 or 8 O at 2.46–2.94 Å (uncounted ones from 3.02); Eu has 8 O at 2.53–2.94 Å; Cd has 6 O at 2.22–2.56 Å; Se has 3 O at 1.68–1.71 Å.
Volume 14.63 Å³/atom. Energy +4.5 meV/atom.
By those neighbours, the Sr polyhedra share corners and edges with one another and form sheets; the Eu polyhedra share edges with one another and form isolated groups; no two Cd share an anion; no two Se share an anion. All the bonds between cations and anions together form a three-dimensional network.

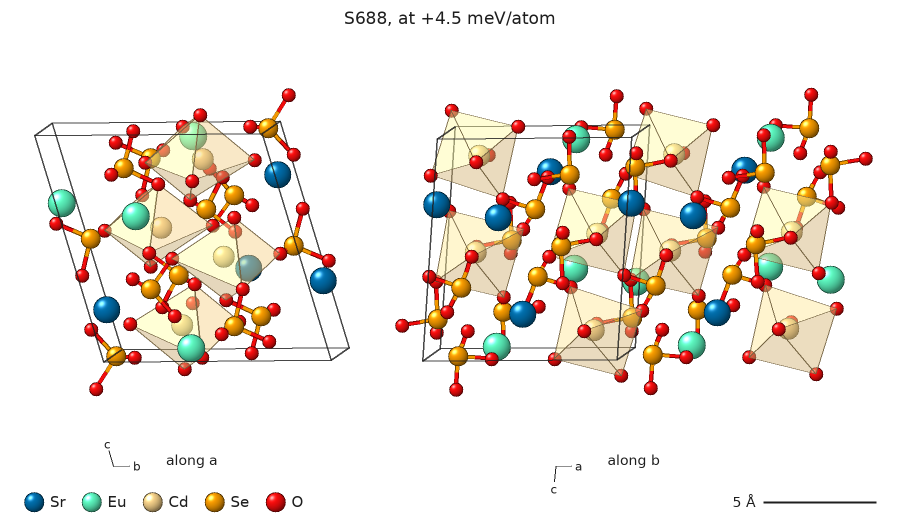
S688, at +4.5 meV/atom, seen along a (left) and along b (right), with its conventional cell outlined. Polyhedra are drawn round Cd, and the bonds of Sr and Eu are left out.

S770, with 60 atoms in the cell that was calculated:
P1; a 6.530, b 10.233, c 13.844, α 84.1, β 81.6, γ 73.8
Sr 0.808 0.204 0.726
Sr 0.786 0.863 0.565
Sr 0.192 0.799 0.777
Sr 0.195 0.136 0.443
Eu 0.187 0.468 0.107
Eu 0.785 0.195 0.233
Eu 0.810 0.869 0.057
Eu 0.807 0.534 0.394
Cd 0.223 0.468 0.596
Cd 0.219 0.129 0.930
Cd 0.770 0.540 0.906
Cd 0.218 0.800 0.263
Se 0.669 0.234 0.981
Se 0.342 0.121 0.672
Se 0.647 0.887 0.831
Se 0.347 0.767 0.510
Se 0.666 0.565 0.660
Se 0.323 0.436 0.846
Se 0.651 0.222 0.499
Se 0.347 0.099 0.176
Se 0.668 0.896 0.317
Se 0.351 0.784 0.005
Se 0.647 0.555 0.165
Se 0.343 0.454 0.337
O 0.151 0.251 0.623
O 0.109 0.449 0.934
O 0.880 0.573 0.574
O 0.776 0.463 0.754
O 0.590 0.341 0.584
O 0.369 0.274 0.813
O 0.159 0.909 0.952
O 0.191 0.054 0.763
O 0.885 0.229 0.895
O 0.846 0.100 0.551
O 0.587 0.004 0.917
O 0.392 0.007 0.585
O 0.220 0.537 0.750
O 0.153 0.770 0.604
O 0.803 0.950 0.741
O 0.838 0.760 0.883
O 0.599 0.724 0.700
O 0.408 0.664 0.920
O 0.213 0.201 0.086
O 0.192 0.391 0.431
O 0.798 0.621 0.073
O 0.844 0.434 0.216
O 0.628 0.390 0.026
O 0.387 0.337 0.253
O 0.212 0.866 0.420
O 0.154 0.102 0.271
O 0.804 0.284 0.406
O 0.779 0.122 0.069
O 0.614 0.046 0.371
O 0.390 0.938 0.142
O 0.152 0.583 0.287
O 0.195 0.720 0.096
O 0.880 0.911 0.231
O 0.790 0.782 0.401
O 0.582 0.673 0.251
O 0.395 0.604 0.478
Sr has 7 or 8 O at 2.44–2.86 Å; Eu has 7 or 8 O at 2.44–2.85 Å; Cd has 6 O at 2.22–2.59 Å; Se has 3 O at 1.68–1.72 Å.
Volume 14.62 Å³/atom. Energy +5.7 meV/atom.
By those neighbours, the Sr polyhedra share corners and edges with one another and form chains; the Eu polyhedra share corners and edges with one another and form sheets; no two Cd share an anion; no two Se share an anion. All the bonds between cations and anions together form a three-dimensional network.

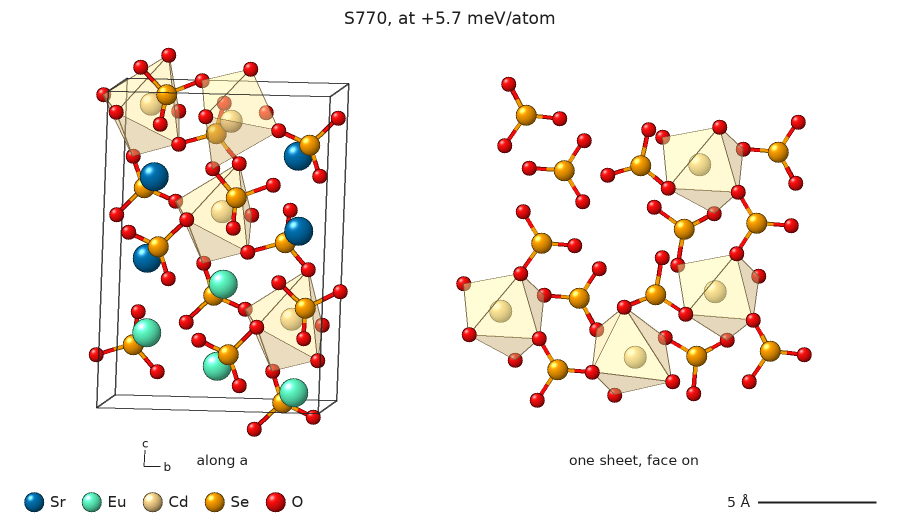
S770, at +5.7 meV/atom, seen along a (left) and as one sheet, face on (right), with its conventional cell outlined. Polyhedra are drawn round Cd, and the bonds of Sr and Eu are left out.

S803, with 60 atoms in the cell that was calculated:
P-1; a 6.443, b 10.301, c 14.157, α 90.6, β 100.2, γ 103.0
Sr 2i 0.906 0.448 0.136
Sr 2i 0.221 0.196 0.020
Eu 2i 0.715 0.200 0.524
Eu 2i 0.351 0.848 0.188
Cd 2i 0.134 0.161 0.341
Cd 2i 0.497 0.502 0.328
Se 2i 0.568 0.210 0.260
Se 2i 0.717 0.095 0.070
Se 2i 0.785 0.908 0.427
Se 2i 0.853 0.740 0.238
Se 2i 0.419 0.551 0.095
Se 2i 0.062 0.441 0.407
O 2i 0.941 0.205 0.127
O 2i 0.085 0.368 0.301
O 2i 0.329 0.587 0.196
O 2i 0.696 0.445 0.570
O 2i 0.520 0.320 0.176
O 2i 0.094 0.315 0.478
O 2i 0.087 0.818 0.309
O 2i 0.304 0.063 0.469
O 2i 0.544 0.295 0.362
O 2i 0.330 0.093 0.243
O 2i 0.818 0.064 0.385
O 2i 0.712 0.952 0.126
O 2i 0.944 0.712 0.137
O 2i 0.551 0.825 0.359
O 2i 0.807 0.581 0.278
O 2i 0.198 0.444 0.034
O 2i 0.590 0.308 0.964
O 2i 0.802 0.058 0.967
Sr has 8 or 9 O at 2.57–3.00 Å; Eu has 8 O at 2.51–2.80 Å; Cd has 4 or 6 O at 2.20–2.65 Å (uncounted ones from 2.66); Se has 3 O at 1.68–1.72 Å.
Volume 14.99 Å³/atom. Energy +6.5 meV/atom.
By those neighbours, the Sr polyhedra share edges with one another and form sheets; the Eu polyhedra share edges with one another and form isolated groups; the Cd polyhedra share corners with one another and form isolated groups; no two Se share an anion. All the bonds between cations and anions together form a three-dimensional network.

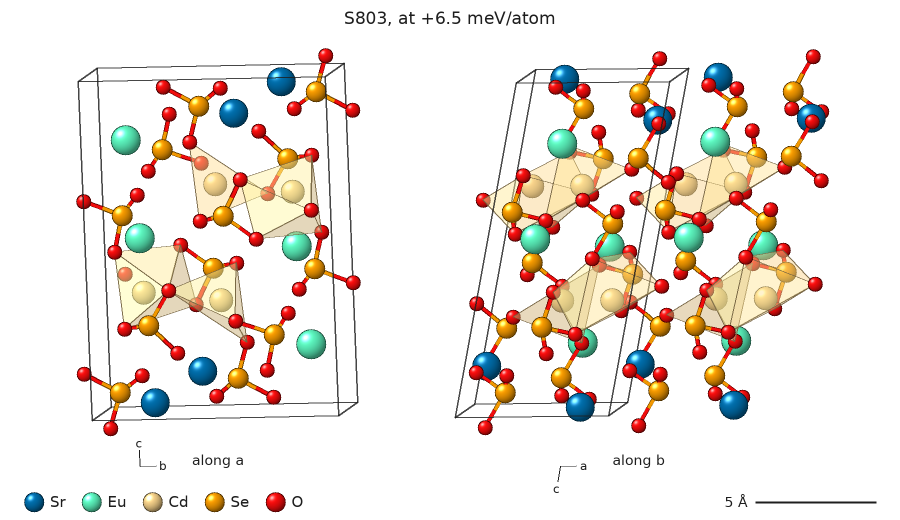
S803, at +6.5 meV/atom, seen along a (left) and along b (right), with its conventional cell outlined. Polyhedra are drawn round Cd, and the bonds of Sr and Eu are left out.

The lowest state's formation energy from the elements is -1.789 eV per atom. It lies at +65.7 meV/atom against the lowest mixture of the competing phases that were tried. At 0 K in this potential, SrEuCdSe3O9 is unstable against decomposition into Eu2Se3O9, Eu2O3, CdSeO3, SrSeO3 and CdSe. In this potential, at 100 and 200 K SrEuCdSe3O9 is unstable, and would split into CdSe, CdSeO3, Eu2O3, Eu2Se3O9 and SrSeO3; at 300 K it is unstable, and would split into CdO, CdSe, CdSeO3, Eu2Se3O9 and SrSeO3; at 450, 600, 750 and 900 K it is unstable, and would split into CdSe, Eu2O3, Eu2Se3O9, SrCdSe2O6 and SrSeO3.
